# The orderings of SrMnAg2I8 on framework F3

The nominal charges in SrMnAg2I8 are Sr +2, Mn +4, Ag +1 and I -1. This lists ways in which its elements can be arranged on one framework, each relaxed, atoms and cell together. These energies come from a learned interatomic potential, not from DFT, and are for static structures at zero pressure.

Framework F3 was taken from state S23. In its cell of 48 atoms, Mn and Sr share sites, which gives 70 arrangements. With the shared sites taken as alike it has space group P1, and 1 symmetry operations map the cell on itself. Symmetry leaves 70 distinct ones, and all were relaxed. In 27 the atoms left the framework as they relaxed.

The mean cell, in Å and degrees: a 4.362, b 18.103, c 22.646, α 77.5, β 88.9, γ 89.5
Its other atoms, in fractional coordinates:
Ag 0.491 0.035 0.818
Ag 0.062 0.138 0.958
Ag 0.724 0.412 0.969
Ag 0.199 0.775 0.814
Ag 0.226 0.144 0.297
Ag 0.853 0.191 0.441
Ag 0.244 0.385 0.449
Ag 0.134 0.809 0.321
I 0.412 0.914 0.746
I 0.923 0.120 0.719
I 0.076 0.498 0.878
I 0.483 0.057 0.585
I 0.001 0.328 0.711
I 0.449 0.438 0.554
I 0.332 0.352 0.875
I 0.965 0.252 0.544
I 0.446 0.529 0.712
I 0.946 0.639 0.558
I 0.563 0.679 0.900
I 0.549 0.193 0.878
I 0.923 0.721 0.723
I 0.317 0.846 0.572
I 0.978 0.988 0.900
I 0.794 0.825 0.906
I 0.324 0.938 0.230
I 0.666 0.145 0.208
I 0.755 0.447 0.375
I 0.284 0.071 0.069
I 0.911 0.348 0.207
I 0.376 0.463 0.059
I 0.786 0.030 0.464
I 0.884 0.273 0.041
I 0.343 0.549 0.219
I 0.872 0.657 0.064
I 0.686 0.602 0.389
I 0.357 0.246 0.367
I 0.848 0.750 0.222
I 0.413 0.865 0.063
I 0.047 0.999 0.359
I 0.619 0.761 0.400
The shared sites:
1 0.953 0.477 0.636
2 0.429 0.691 0.635
3 0.849 0.503 0.143
4 0.357 0.715 0.139
5 0.459 0.242 0.644
6 0.927 0.931 0.644
7 0.376 0.279 0.134
8 0.843 0.944 0.134

Each line gives the elements on the shared sites in that order, the space group before relaxing if it isn't P1, the number of arrangements that symmetry makes the same as this one, the relaxed volume in Å³/atom, and the energy in meV per atom above the lowest state of SrMnAg2I8 that the search found. 

Sr Mn Sr Mn Sr Mn Mn Sr, ×1, 36.95, +26.5, left the framework
Mn Sr Mn Mn Mn Sr Sr Sr, ×1, 36.16, +19.7
Sr Sr Mn Mn Sr Mn Sr Mn, ×1, 36.80, +16.7
Mn Sr Sr Mn Sr Mn Sr Mn, ×1, 36.31, +22.3
Sr Sr Mn Mn Sr Sr Mn Mn, ×1, 36.56, +21.2
Mn Sr Sr Mn Sr Sr Mn Mn, ×1, 36.50, +24.0
Sr Sr Sr Mn Mn Mn Mn Sr, ×1, 37.23, +31.5, left the framework
Mn Mn Mn Mn Sr Sr Sr Sr, ×1, 35.24, +3.0
Mn Sr Sr Sr Sr Mn Mn Mn, ×1, 36.92, +34.9
Sr Mn Mn Sr Mn Sr Sr Mn, ×1, 37.41, +25.9, left the framework
Mn Mn Mn Sr Sr Mn Sr Sr, ×1, 36.39, +18.8
Mn Sr Mn Sr Mn Sr Mn Sr, ×1, 37.30, +26.5
Mn Mn Sr Sr Mn Sr Sr Mn, ×1, 36.21, +22.6, left the framework
Sr Sr Mn Sr Sr Mn Mn Mn, ×1, 37.43, +22.9, left the framework
Mn Mn Mn Sr Sr Sr Mn Sr, ×1, 36.15, +16.9
Mn Sr Mn Sr Mn Mn Sr Sr, ×1, 36.24, +26.3
Mn Mn Sr Sr Mn Sr Mn Sr, ×1, 36.88, +30.6
Sr Mn Sr Sr Sr Mn Mn Mn, ×1, 37.76, +31.1, left the framework
Mn Sr Mn Sr Mn Sr Sr Mn, ×1, 36.92, +24.1
Sr Mn Mn Sr Mn Sr Mn Sr, ×1, 36.63, +20.2, left the framework
Mn Mn Sr Sr Mn Mn Sr Sr, ×1, 37.08, +28.2, left the framework
Sr Sr Sr Sr Mn Mn Mn Mn, ×1, 37.77, +40.5, left the framework
Mn Mn Mn Sr Sr Sr Sr Mn, ×1, 35.62, +6.4, left the framework
Sr Mn Mn Sr Mn Mn Sr Sr, ×1, 37.11, +26.3, left the framework
Sr Sr Sr Mn Mn Sr Mn Mn, ×1, 36.95, +26.3, left the framework
Mn Sr Sr Mn Sr Mn Mn Sr, ×1, 36.39, +23.4
Sr Mn Mn Mn Mn Sr Sr Sr, ×1, 35.67, +9.3
Mn Mn Sr Mn Mn Sr Sr Sr, ×1, 36.04, +17.3
Sr Sr Mn Mn Sr Mn Mn Sr, ×1, 36.53, +17.1
Sr Mn Sr Mn Sr Mn Sr Mn, ×1, 37.01, +27.6
Sr Sr Sr Mn Mn Mn Sr Mn, ×1, 37.47, +29.3, left the framework
Sr Mn Sr Mn Sr Sr Mn Mn, ×1, 36.61, +22.9
Sr Mn Mn Sr Sr Sr Mn Mn, ×1, 36.51, +22.8
Mn Sr Sr Sr Mn Mn Sr Mn, ×1, 37.42, +28.8, left the framework
Sr Mn Sr Sr Mn Mn Mn Sr, ×1, 38.06, +32.9, left the framework
Sr Sr Mn Sr Mn Mn Sr Mn, ×1, 37.49, +31.1, left the framework
Mn Mn Sr Sr Sr Sr Mn Mn, ×1, 36.53, +27.1
Sr Mn Mn Sr Sr Mn Sr Mn, ×1, 36.40, +19.7, left the framework
Mn Sr Sr Sr Mn Sr Mn Mn, ×1, 37.71, +30.7, left the framework
Mn Mn Mn Sr Mn Sr Sr Sr, ×1, 36.10, +19.7
Mn Sr Mn Sr Sr Mn Mn Sr, ×1, 36.43, +20.3
Sr Sr Mn Sr Mn Sr Mn Mn, ×1, 37.01, +26.4, left the framework
Mn Mn Sr Sr Sr Mn Sr Mn, ×1, 36.64, +18.7, left the framework
Mn Sr Mn Mn Sr Sr Mn Sr, ×1, 36.16, +15.2
Sr Mn Sr Mn Mn Mn Sr Sr, ×1, 37.20, +24.1, left the framework
Mn Mn Sr Mn Sr Sr Sr Mn, ×1, 36.30, +13.8
Sr Mn Mn Mn Sr Sr Sr Mn, ×1, 36.13, +16.6
Mn Sr Mn Mn Sr Mn Sr Sr, ×1, 35.57, +7.4
Sr Mn Sr Mn Mn Sr Mn Sr, ×1, 37.36, +28.4
Sr Sr Mn Mn Mn Sr Sr Mn, ×1, 36.47, +20.7
Mn Sr Sr Mn Mn Sr Sr Mn, ×1, 36.92, +30.7
Sr Mn Mn Mn Sr Sr Mn Sr, ×1, 36.13, +15.0
Mn Sr Sr Mn Mn Mn Sr Sr, ×1, 36.12, +26.1
Sr Sr Mn Mn Mn Mn Sr Sr, ×1, 36.20, +20.8, left the framework
Mn Mn Sr Mn Sr Sr Mn Sr, ×1, 36.11, +18.7
Mn Sr Mn Mn Sr Sr Sr Mn, ×1, 36.06, +16.4
Sr Sr Sr Mn Sr Mn Mn Mn, ×1, 37.23, +22.8, left the framework
Sr Mn Mn Mn Sr Mn Sr Sr, ×1, 36.45, +17.9
Mn Sr Sr Mn Mn Sr Mn Sr, ×1, 37.25, +27.4
Sr Sr Mn Mn Mn Sr Mn Sr, ×1, 36.66, +17.9, left the framework
Mn Mn Sr Mn Sr Mn Sr Sr, ×1, 36.57, +19.0, left the framework
Sr Mn Sr Mn Mn Sr Sr Mn, ×1, 36.88, +25.6
Sr Sr Mn Sr Mn Mn Mn Sr, ×1, 37.43, +31.5
Mn Sr Mn Sr Sr Sr Mn Mn, ×1, 36.47, +23.7
Sr Mn Sr Sr Mn Mn Sr Mn, ×1, 37.42, +27.1, left the framework
Mn Sr Sr Sr Mn Mn Mn Sr, ×1, 37.32, +34.9
Mn Mn Sr Sr Sr Mn Mn Sr, ×1, 37.26, +31.3
Mn Sr Mn Sr Sr Mn Sr Mn, ×1, 35.49, +12.1
Sr Mn Sr Sr Mn Sr Mn Mn, ×1, 37.50, +33.1, left the framework
Sr Mn Mn Sr Sr Mn Mn Sr, ×1, 37.45, +27.4

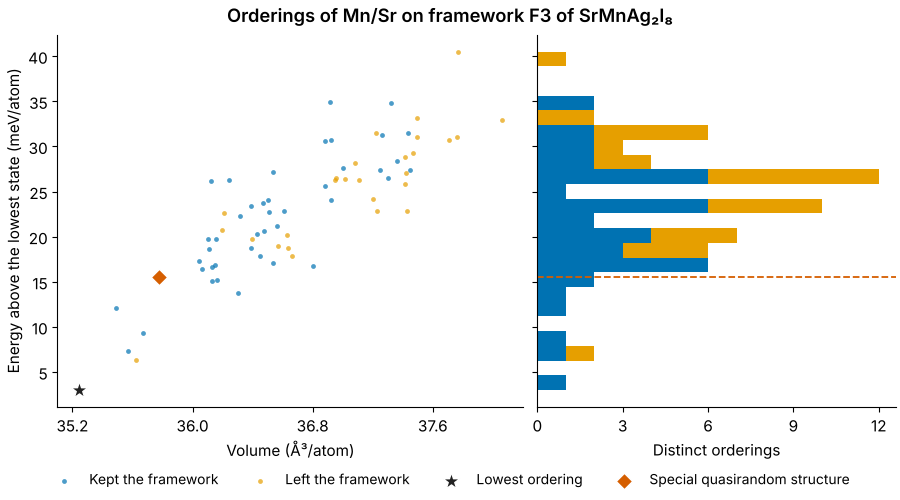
The 70 distinct orderings of Mn/Sr in the 48-atom cell of framework F3 lie from +3.0 to +40.5 meV/atom once relaxed. The special quasirandom structure lies at +15.6. The mean over all arrangements is +23.2. In 27 the atoms left the framework.
